# The electronic structure of Rb3SrCaCdCl9, state by state (part 1 of 2)

The nominal charges in Rb3SrCaCdCl9 are Rb +1, Sr +2, Ca +2, Cd +2 and Cl -1. A search with a learned interatomic potential found its low states, of which a few were chosen to stand for the rest. The states were relaxed in DFT (VASP 6.6.1, r²SCAN+rVV10, PAW, a cutoff of 600 eV, no spin-orbit coupling and no U), keeping their symmetry. They were picked by the potential's energies, as the lowest states of the close polymorphs and of some unlike ones, with samples of the orderings, so some low states are left out. The relaxations used a coarser k-mesh than the final energies and bands. A structure is given by its space group, its conventional cell in Å and degrees, and one atom of each site, with its Wyckoff position and fractional coordinates. Wave vectors and meshes refer to the primitive cell that was calculated, which isn't always the one printed. An atom's neighbours are those within 1.2 times the distance of its nearest, with each distance scaled by the two atoms' covalent radii, and any within the sum of those radii.

F1-1, one ordering of polymorph F1, has 60 atoms in the cell that was calculated.
Its relaxation, from the learned potential's structure, with the volume in Å³/atom, the pressure in GPa, the largest force in eV/Å and the energy in meV/atom above the last step's:
29.445 +0.36 0.078 +0.45
30.038 -0.19 0.079 +0.49
29.734 +0.04 0.010 0.00
Relaxed:
P1; a 10.582, b 12.939, c 14.976, α 72.5, β 88.4, γ 66.6
Rb 0.450 0.135 0.610
Rb 0.629 0.815 0.933
Rb 0.702 0.512 0.737
Rb 0.889 0.191 0.058
Rb 0.118 0.804 0.941
Rb 0.291 0.490 0.262
Rb 0.364 0.176 0.068
Rb 0.541 0.865 0.384
Rb 0.784 0.477 0.275
Rb 0.965 0.152 0.597
Rb 0.040 0.851 0.398
Rb 0.210 0.523 0.728
Sr 0.664 0.167 0.830
Sr 0.664 0.166 0.337
Sr 0.000 0.498 0.502
Sr 0.332 0.833 0.663
Ca 0.833 0.831 0.165
Ca 0.999 0.498 0.998
Ca 0.331 0.834 0.165
Ca 0.499 0.499 0.002
Cd 0.833 0.829 0.669
Cd 0.496 0.504 0.497
Cd 0.166 0.163 0.836
Cd 0.164 0.170 0.327
Cl 0.384 0.631 0.824
Cl 0.593 0.827 0.715
Cl 0.433 0.104 0.854
Cl 0.887 0.643 0.103
Cl 0.514 0.370 0.673
Cl 0.894 0.637 0.623
Cl 0.815 0.966 0.986
Cl 0.462 0.683 0.554
Cl 0.898 0.227 0.814
Cl 0.747 0.505 0.956
Cl 0.429 0.696 0.054
Cl 0.950 0.693 0.843
Cl 0.046 0.308 0.156
Cl 0.250 0.492 0.043
Cl 0.109 0.777 0.186
Cl 0.533 0.321 0.443
Cl 0.188 0.023 0.010
Cl 0.568 0.299 0.956
Cl 0.473 0.642 0.320
Cl 0.114 0.347 0.897
Cl 0.556 0.888 0.145
Cl 0.403 0.175 0.283
Cl 0.104 0.356 0.382
Cl 0.614 0.369 0.179
Cl 0.716 0.959 0.495
Cl 0.930 0.158 0.378
Cl 0.766 0.437 0.516
Cl 0.209 0.985 0.773
Cl 0.850 0.696 0.344
Cl 0.226 0.982 0.271
Cl 0.150 0.299 0.662
Cl 0.784 0.019 0.224
Cl 0.227 0.566 0.481
Cl 0.070 0.835 0.620
Cl 0.772 0.022 0.712
Cl 0.281 0.034 0.500
Rb has 8 Cl at 3.23–3.74 Å; Sr has 6 Cl at 2.83–2.86 Å; Ca has 6 Cl at 2.68–2.74 Å; Cd has 6 Cl at 2.60–2.67 Å.
By those neighbours, the Rb polyhedra share corners and edges with one another and form a three-dimensional network; no two Sr share an anion; the Ca polyhedra share corners with one another and form chains; no two Cd share an anion. All the bonds between cations and anions together form a three-dimensional network.

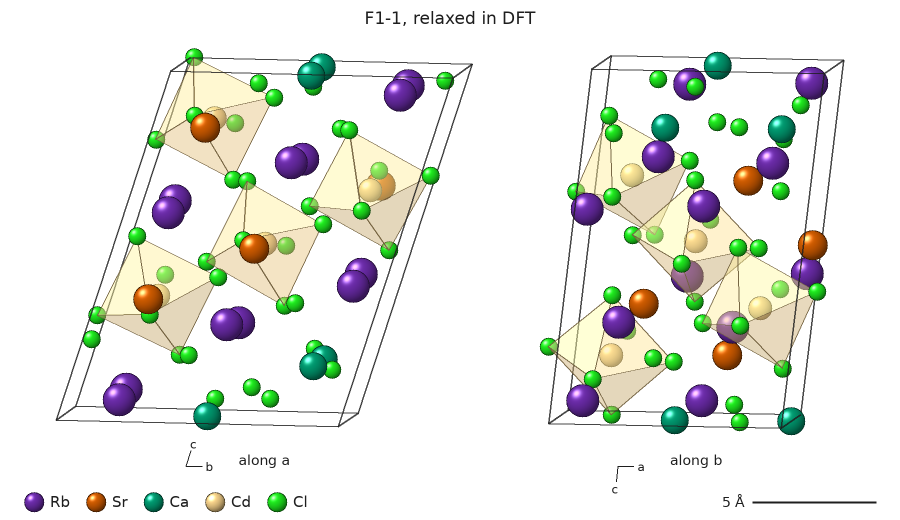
F1-1, relaxed in DFT, seen along a (left) and along b (right), with its conventional cell outlined. Polyhedra are drawn round Cd, and the bonds of Rb, Sr and Ca are left out.

Volume 29.73 Å³/atom. Energy +1.0 meV/atom above DFT's lowest, where the learned potential had 0.0 above its own lowest of these.
On the final k-mesh, 3×2×2, the largest force is 0.011 eV/Å.
The gap is 5.15 eV, and the smallest direct one 5.17 eV.
The valence top lies at k = (0.333, 0.500, 0.000) in the calculated cell's axes, and is 90% Cl p and 7% Cd d. Its inverse masses along x, y and z are -0.12, -0.03 and 0.29 per electron mass.
The conduction bottom lies at k = (0.000, 0.000, 0.000) in the calculated cell's axes, and is 54% Cd s, 16% Cl s, 12% Cl p, 7% Sr s and 5% Rb s. Its inverse masses along x, y and z are 1.87, 1.45 and 1.52 per electron mass.
The relaxation and the bands in r²SCAN+rVV10 took 177.18 CPU core-hours.
In our DFT code, on that code's own k-mesh, r²SCAN without rVV10 gives a gap of 5.19 eV and the hybrid with 36.8% exact exchange 7.99 eV. That share is 1/ε∞, with ε∞ = 2.71 from r²SCAN's linear response for F2-1, since this one's own ε∞ wasn't calculated. Adding the shift gives 7.95 eV.
The density of states per eV and atom, smeared by 0.1 eV, against the energy in eV from the valence top. An orbital's share counts only what lies in the atoms' spheres. Energies with no states are left out. Columns: total, Cl p, Rb p, Cd s, Cd d.
-8.0: 1.18 0.00 1.10 0.00 0.00
-7.8: 0.01 0.00 0.01 0.00 0.00
-6.4: 0.02 0.00 0.00 0.00 0.02
-6.2: 0.79 0.02 0.00 0.00 0.70
-6.0: 1.94 0.02 0.00 0.00 1.80
-5.8: 0.57 0.00 0.00 0.00 0.54
-5.6: 0.01 0.00 0.00 0.00 0.00
-3.2: 0.12 0.03 0.00 0.02 0.00
-3.0: 0.46 0.12 0.00 0.07 0.00
-2.8: 0.09 0.02 0.00 0.01 0.00
-2.2: 0.13 0.04 0.00 0.00 0.00
-2.0: 0.60 0.20 0.00 0.00 0.00
-1.8: 0.95 0.32 0.00 0.00 0.00
-1.6: 0.83 0.28 0.00 0.00 0.00
-1.4: 1.22 0.42 0.01 0.00 0.01
-1.2: 1.65 0.58 0.01 0.00 0.01
-1.0: 1.41 0.50 0.02 0.00 0.01
-0.8: 1.63 0.60 0.02 0.00 0.01
-0.6: 2.01 0.77 0.01 0.00 0.02
-0.4: 2.79 1.11 0.01 0.00 0.03
-0.2: 2.81 1.15 0.01 0.00 0.03
0.0: 1.25 0.52 0.01 0.00 0.03
0.2: 0.05 0.02 0.00 0.00 0.00
5.2: 0.03 0.00 0.00 0.01 0.00
5.4: 0.20 0.02 0.00 0.08 0.00
5.6: 0.34 0.04 0.00 0.13 0.00
5.8: 0.09 0.01 0.00 0.03 0.00

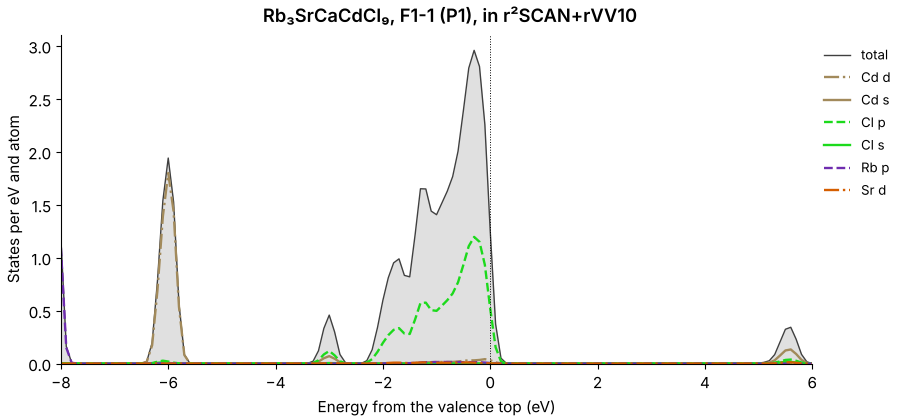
Density of states of F1-1, smeared by 0.1 eV. The gap on the k-mesh is 5.15 eV. The valence top has most weight on Cl p, and the conduction bottom on Cd s. No bands along a path were calculated for this cell of 60 atoms.

F1-1201, an ordering of polymorph F1, has 60 atoms in the cell that was calculated.
Its relaxation, from the learned potential's structure, with the volume in Å³/atom, the pressure in GPa, the largest force in eV/Å and the energy in meV/atom above the last step's:
29.444 +0.53 1.241 +25.03
30.036 -0.01 1.227 +25.97
29.404 +0.45 0.848 +12.03
29.470 +0.31 0.399 +3.42
29.620 +0.13 0.160 +0.76
29.687 +0.06 0.086 +0.25
29.733 +0.08 0.055 +0.11
29.778 +0.01 0.045 +0.04
29.748 0.00 0.026 0.00
Relaxed:
P1; a 10.586, b 12.894, c 15.051, α 72.6, β 88.8, γ 66.4
Rb 0.438 0.141 0.619
Rb 0.626 0.837 0.913
Rb 0.715 0.508 0.728
Rb 0.878 0.198 0.045
Rb 0.101 0.835 0.920
Rb 0.291 0.479 0.268
Rb 0.367 0.187 0.054
Rb 0.557 0.835 0.405
Rb 0.793 0.475 0.282
Rb 0.957 0.154 0.611
Rb 0.039 0.829 0.423
Rb 0.225 0.513 0.725
Sr 0.332 0.834 0.164
Sr 0.492 0.508 0.994
Sr 0.671 0.161 0.332
Sr 0.167 0.161 0.336
Ca 0.835 0.831 0.165
Ca 0.991 0.502 0.998
Ca 0.833 0.830 0.669
Ca 0.500 0.493 0.503
Cd 0.665 0.164 0.833
Cd 0.000 0.499 0.502
Cd 0.333 0.833 0.666
Cd 0.162 0.172 0.830
Cl 0.362 0.654 0.809
Cl 0.589 0.810 0.707
Cl 0.433 0.127 0.848
Cl 0.856 0.652 0.097
Cl 0.540 0.348 0.683
Cl 0.910 0.637 0.606
Cl 0.794 0.982 0.983
Cl 0.430 0.682 0.567
Cl 0.893 0.209 0.815
Cl 0.750 0.507 0.941
Cl 0.425 0.726 0.024
Cl 0.954 0.691 0.844
Cl 0.035 0.309 0.151
Cl 0.242 0.488 0.048
Cl 0.111 0.761 0.162
Cl 0.537 0.306 0.446
Cl 0.186 0.040 0.004
Cl 0.566 0.303 0.934
Cl 0.478 0.626 0.322
Cl 0.103 0.356 0.889
Cl 0.558 0.901 0.163
Cl 0.415 0.171 0.272
Cl 0.105 0.361 0.401
Cl 0.620 0.372 0.179
Cl 0.715 0.961 0.493
Cl 0.912 0.169 0.397
Cl 0.777 0.452 0.518
Cl 0.239 0.988 0.767
Cl 0.870 0.684 0.348
Cl 0.230 0.945 0.301
Cl 0.127 0.314 0.657
Cl 0.827 0.009 0.228
Cl 0.223 0.543 0.489
Cl 0.075 0.856 0.630
Cl 0.756 0.023 0.731
Cl 0.301 0.012 0.521
Rb has 7 to 9 Cl at 3.19–3.94 Å (uncounted ones from 3.93); Sr has 6 Cl at 2.79–2.88 Å; Ca has 6 Cl at 2.68–2.77 Å; Cd has 6 Cl at 2.56–2.72 Å.
By those neighbours, the Rb polyhedra share corners, edges and faces with one another and form a three-dimensional network; the Sr polyhedra share corners with one another and form sheets; the Ca polyhedra share corners with one another and form isolated groups; the Cd polyhedra share corners with one another and form chains. All the bonds between cations and anions together form a three-dimensional network.

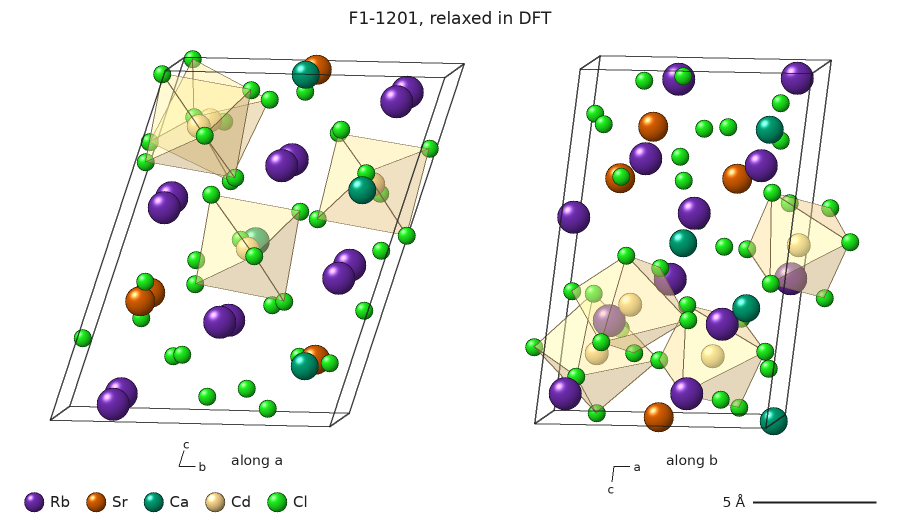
F1-1201, relaxed in DFT, seen along a (left) and along b (right), with its conventional cell outlined. Polyhedra are drawn round Cd, and the bonds of Rb, Sr and Ca are left out.

Volume 29.75 Å³/atom. Energy +3.4 meV/atom above DFT's lowest, where the learned potential had +2.4 above its own lowest of these.
On the final k-mesh, 3×2×2, the largest force is 0.025 eV/Å.
The gap is 4.43 eV, and the smallest direct one 4.44 eV.
The valence top lies at k = (0.000, 0.500, 0.000) in the calculated cell's axes, and is 83% Cl p and 15% Cd d. Its inverse masses along x, y and z are 0.51, 0.14 and 0.08 per electron mass.
The conduction bottom lies at k = (0.000, 0.000, 0.000) in the calculated cell's axes, and is 65% Cd s, 13% Cl p, 11% Cl s and 4% Ca s. Its inverse masses along x, y and z are 1.72, 1.11 and 0.82 per electron mass.
The relaxation and the bands in r²SCAN+rVV10 took 26120 s on 60 CPU cores (Intel(R) Xeon(R) Processor).
In our DFT code, on that code's own k-mesh, r²SCAN without rVV10 gives a gap of 4.46 eV and the hybrid with 36.8% exact exchange 7.30 eV. That share is 1/ε∞, with ε∞ = 2.71 from r²SCAN's linear response for F2-1, since this one's own ε∞ wasn't calculated. Adding the shift gives 7.26 eV.
The density of states per eV and atom, smeared by 0.1 eV, against the energy in eV from the valence top. An orbital's share counts only what lies in the atoms' spheres. Energies with no states are left out. Columns: total, Cl p, Ca d, Sr d, Rb p, Rb d, Cd s, Cd d.
-8.0: 0.34 0.00 0.00 0.00 0.32 0.00 0.00 0.00
-6.6: 0.15 0.00 0.00 0.00 0.00 0.00 0.00 0.13
-6.4: 0.76 0.02 0.00 0.00 0.00 0.00 0.00 0.67
-6.2: 1.90 0.02 0.00 0.00 0.00 0.00 0.00 1.77
-6.0: 0.54 0.00 0.00 0.00 0.00 0.00 0.00 0.50
-5.8: 0.01 0.00 0.00 0.00 0.00 0.00 0.00 0.01
-3.8: 0.01 0.00 0.00 0.00 0.00 0.00 0.00 0.00
-3.6: 0.10 0.02 0.00 0.00 0.00 0.00 0.02 0.00
-3.4: 0.08 0.02 0.00 0.00 0.00 0.00 0.01 0.00
-3.2: 0.20 0.05 0.00 0.00 0.00 0.00 0.03 0.00
-3.0: 0.15 0.04 0.00 0.00 0.00 0.00 0.02 0.00
-2.8: 0.08 0.02 0.00 0.00 0.00 0.00 0.01 0.00
-2.6: 0.04 0.01 0.00 0.00 0.00 0.00 0.01 0.00
-2.4: 0.05 0.02 0.00 0.00 0.00 0.00 0.00 0.00
-2.2: 0.40 0.13 0.00 0.00 0.00 0.00 0.00 0.00
-2.0: 0.65 0.22 0.00 0.00 0.00 0.00 0.00 0.00
-1.8: 0.67 0.23 0.00 0.00 0.00 0.00 0.00 0.00
-1.6: 0.81 0.27 0.01 0.01 0.00 0.00 0.00 0.01
-1.4: 1.58 0.54 0.01 0.02 0.01 0.00 0.00 0.01
-1.2: 1.89 0.66 0.01 0.02 0.02 0.00 0.00 0.01
-1.0: 1.71 0.62 0.01 0.01 0.02 0.00 0.00 0.01
-0.8: 1.73 0.65 0.01 0.01 0.01 0.01 0.00 0.02
-0.6: 2.19 0.85 0.01 0.01 0.01 0.01 0.00 0.02
-0.4: 2.71 1.10 0.01 0.01 0.01 0.01 0.00 0.02
-0.2: 2.36 0.98 0.00 0.00 0.01 0.00 0.00 0.03
0.0: 0.59 0.24 0.00 0.00 0.00 0.00 0.00 0.02
0.2: 0.01 0.01 0.00 0.00 0.00 0.00 0.00 0.00
4.4: 0.02 0.00 0.00 0.00 0.00 0.00 0.01 0.00
4.6: 0.07 0.01 0.00 0.00 0.00 0.00 0.03 0.00
4.8: 0.07 0.01 0.00 0.00 0.00 0.00 0.03 0.00
5.0: 0.01 0.00 0.00 0.00 0.00 0.00 0.00 0.00
5.2: 0.09 0.01 0.00 0.00 0.00 0.00 0.04 0.00
5.4: 0.21 0.02 0.01 0.00 0.00 0.00 0.08 0.00
5.6: 0.03 0.00 0.00 0.00 0.00 0.00 0.01 0.00
5.8: 0.07 0.01 0.00 0.00 0.00 0.00 0.02 0.00
6.0: 0.04 0.01 0.00 0.00 0.00 0.00 0.02 0.00
6.2: 0.04 0.01 0.00 0.00 0.00 0.00 0.01 0.00
6.4: 0.03 0.00 0.00 0.00 0.00 0.00 0.01 0.00
6.6: 0.13 0.00 0.03 0.01 0.00 0.00 0.00 0.00
6.8: 0.60 0.01 0.20 0.04 0.00 0.01 0.00 0.00
7.0: 0.97 0.02 0.35 0.08 0.00 0.02 0.00 0.00
7.2: 0.83 0.02 0.23 0.10 0.00 0.01 0.00 0.00
7.4: 0.82 0.03 0.13 0.14 0.00 0.02 0.00 0.00
7.6: 0.83 0.03 0.10 0.16 0.00 0.02 0.00 0.00
7.8: 0.79 0.03 0.08 0.12 0.00 0.03 0.00 0.00
8.0: 0.83 0.03 0.09 0.07 0.01 0.04 0.00 0.00
8.2: 0.89 0.03 0.11 0.04 0.01 0.06 0.00 0.00
8.4: 0.94 0.03 0.12 0.04 0.01 0.07 0.00 0.00
8.6: 0.96 0.03 0.13 0.04 0.01 0.08 0.00 0.00
8.8: 0.92 0.04 0.13 0.05 0.01 0.08 0.00 0.00
9.0: 0.82 0.03 0.11 0.04 0.01 0.08 0.00 0.00

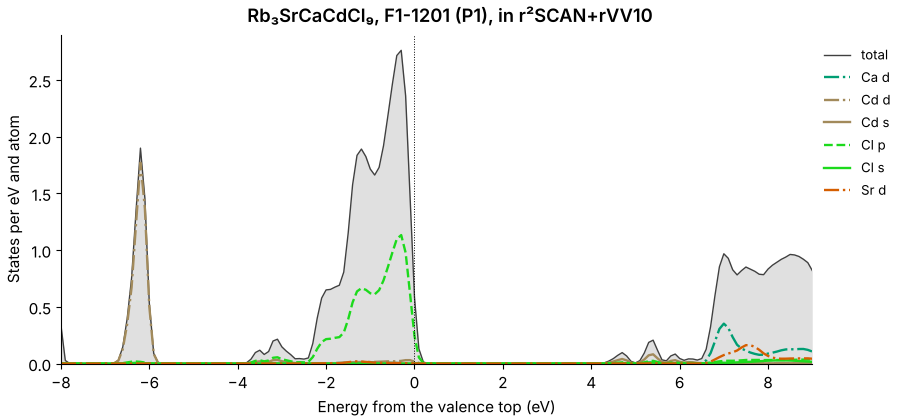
Density of states of F1-1201, smeared by 0.1 eV. The gap on the k-mesh is 4.43 eV. The valence top has most weight on Cl p, and the conduction bottom on Cd s. No bands along a path were calculated for this cell of 60 atoms.

F1-149, an ordering of polymorph F1, has 60 atoms in the cell that was calculated.
Its relaxation, from the learned potential's structure, with the volume in Å³/atom, the pressure in GPa, the largest force in eV/Å and the energy in meV/atom above the last step's:
29.439 +0.36 0.092 +0.46
30.031 -0.19 0.091 +0.49
29.725 +0.04 0.008 0.00
Relaxed:
P1; a 10.575, b 12.926, c 14.992, α 72.6, β 88.6, γ 66.6
Rb 0.526 0.485 0.997
Rb 0.044 0.496 0.983
Rb 0.874 0.799 0.677
Rb 0.373 0.811 0.668
Rb 0.201 0.140 0.335
Rb 0.719 0.154 0.325
Rb 0.450 0.508 0.473
Rb 0.968 0.518 0.461
Rb 0.793 0.851 0.122
Rb 0.292 0.859 0.110
Rb 0.123 0.172 0.793
Rb 0.641 0.191 0.783
Sr 0.414 0.167 0.063
Sr 0.751 0.497 0.231
Sr 0.086 0.830 0.395
Sr 0.416 0.167 0.558
Ca 0.585 0.831 0.893
Ca 0.916 0.168 0.054
Ca 0.585 0.828 0.396
Ca 0.752 0.497 0.726
Cd 0.246 0.505 0.224
Cd 0.084 0.831 0.893
Cd 0.251 0.498 0.732
Cd 0.919 0.160 0.565
Cl 0.367 0.368 0.901
Cl 0.981 0.976 0.993
Cl 0.863 0.782 0.912
Cl 0.978 0.566 0.213
Cl 0.217 0.649 0.047
Cl 0.183 0.685 0.793
Cl 0.605 0.699 0.073
Cl 0.279 0.326 0.165
Cl 0.159 0.172 0.006
Cl 0.306 0.879 0.874
Cl 0.562 0.965 0.713
Cl 0.521 0.033 0.434
Cl 0.037 0.030 0.232
Cl 0.649 0.641 0.833
Cl 0.517 0.437 0.237
Cl 0.677 0.157 0.110
Cl 0.793 0.309 0.880
Cl 0.853 0.364 0.105
Cl 0.268 0.369 0.400
Cl 0.956 0.981 0.505
Cl 0.831 0.828 0.344
Cl 0.009 0.486 0.770
Cl 0.137 0.632 0.561
Cl 0.222 0.679 0.287
Cl 0.705 0.692 0.576
Cl 0.318 0.310 0.678
Cl 0.185 0.103 0.581
Cl 0.339 0.831 0.449
Cl 0.464 0.958 0.217
Cl 0.535 0.021 0.948
Cl 0.948 0.015 0.740
Cl 0.648 0.624 0.358
Cl 0.491 0.511 0.688
Cl 0.651 0.224 0.544
Cl 0.901 0.296 0.390
Cl 0.864 0.343 0.626
Rb has 7 to 9 Cl at 3.22–3.84 Å (uncounted ones from 3.90); Sr has 6 Cl at 2.81–2.87 Å; Ca has 6 Cl at 2.67–2.77 Å; Cd has 6 Cl at 2.59–2.69 Å.
By those neighbours, the Rb polyhedra share corners, edges and faces with one another and form a three-dimensional network; no two Sr share an anion; the Ca polyhedra share corners with one another and form isolated groups; the Cd polyhedra share corners with one another and form isolated groups. All the bonds between cations and anions together form a three-dimensional network.

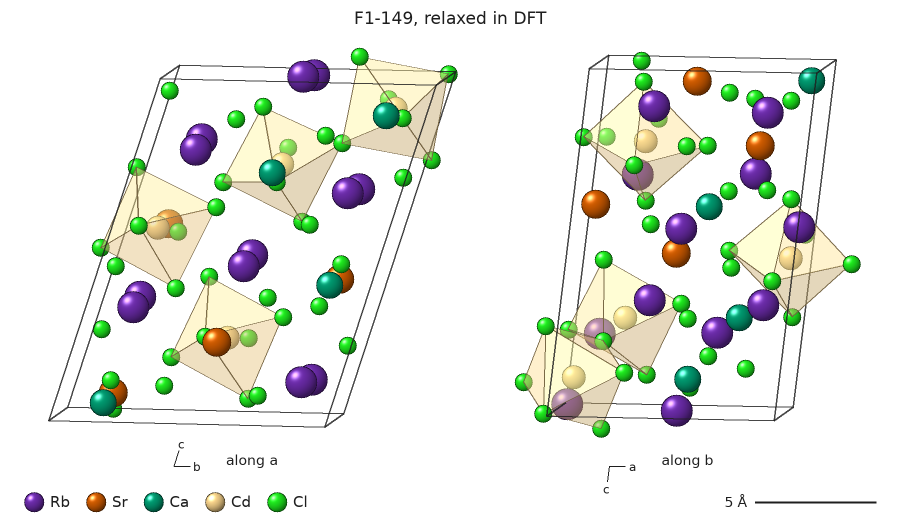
F1-149, relaxed in DFT, seen along a (left) and along b (right), with its conventional cell outlined. Polyhedra are drawn round Cd, and the bonds of Rb, Sr and Ca are left out.

Volume 29.72 Å³/atom. Energy +2.0 meV/atom above DFT's lowest, where the learned potential had +1.0 above its own lowest of these.
On the final k-mesh, 3×2×2, the largest force is 0.008 eV/Å.
The gap is 4.62 eV, and the smallest direct one 4.65 eV.
The valence top lies at k = (0.000, 0.500, 0.000) in the calculated cell's axes, and is 86% Cl p and 11% Cd d. Its inverse masses along x, y and z are 0.16, 0.16 and 0.03 per electron mass.
The conduction bottom lies at k = (0.000, 0.000, 0.000) in the calculated cell's axes, and is 63% Cd s, 13% Cl p and 12% Cl s. Its inverse masses along x, y and z are 1.54, 0.88 and 0.95 per electron mass.
The relaxation and the bands in r²SCAN+rVV10 took 106.6 CPU core-hours.
In our DFT code, on that code's own k-mesh, r²SCAN without rVV10 gives a gap of 4.66 eV and the hybrid with 36.8% exact exchange 7.50 eV. That share is 1/ε∞, with ε∞ = 2.71 from r²SCAN's linear response for F2-1, since this one's own ε∞ wasn't calculated. Adding the shift gives 7.46 eV.
The density of states per eV and atom, smeared by 0.1 eV, against the energy in eV from the valence top. An orbital's share counts only what lies in the atoms' spheres. Energies with no states are left out. Columns: total, Cl p, Rb p, Cd s, Cd d.
-8.0: 0.48 0.00 0.44 0.00 0.00
-6.6: 0.04 0.00 0.00 0.00 0.04
-6.4: 0.38 0.01 0.00 0.00 0.34
-6.2: 1.48 0.02 0.00 0.00 1.36
-6.0: 1.34 0.01 0.00 0.00 1.26
-5.8: 0.09 0.00 0.00 0.00 0.09
-3.6: 0.02 0.01 0.00 0.00 0.00
-3.4: 0.13 0.03 0.00 0.02 0.00
-3.2: 0.14 0.04 0.00 0.02 0.00
-3.0: 0.20 0.05 0.00 0.03 0.00
-2.8: 0.13 0.03 0.00 0.02 0.00
-2.6: 0.04 0.01 0.00 0.01 0.00
-2.4: 0.01 0.00 0.00 0.00 0.00
-2.2: 0.27 0.09 0.00 0.00 0.00
-2.0: 0.72 0.24 0.00 0.00 0.00
-1.8: 0.77 0.26 0.00 0.00 0.00
-1.6: 0.86 0.29 0.00 0.00 0.00
-1.4: 1.56 0.54 0.01 0.00 0.01
-1.2: 1.79 0.63 0.01 0.00 0.01
-1.0: 1.52 0.55 0.02 0.00 0.01
-0.8: 1.67 0.62 0.01 0.00 0.02
-0.6: 2.16 0.84 0.01 0.00 0.02
-0.4: 2.80 1.13 0.01 0.00 0.02
-0.2: 2.47 1.02 0.01 0.00 0.03
0.0: 0.71 0.29 0.00 0.00 0.02
0.2: 0.02 0.01 0.00 0.00 0.00
4.6: 0.03 0.00 0.00 0.01 0.00
4.8: 0.11 0.01 0.00 0.04 0.00
5.0: 0.03 0.00 0.00 0.01 0.00
5.2: 0.03 0.00 0.00 0.01 0.00
5.4: 0.17 0.02 0.00 0.07 0.00
5.6: 0.13 0.01 0.00 0.05 0.00
5.8: 0.04 0.00 0.00 0.01 0.00
6.0: 0.10 0.01 0.00 0.04 0.00

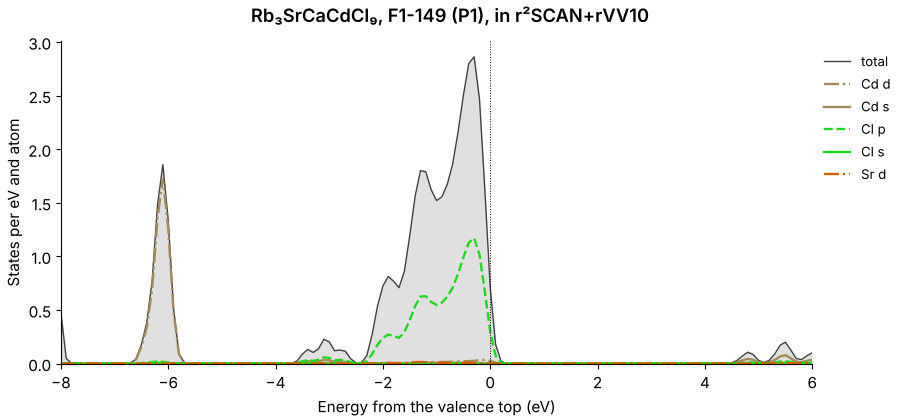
Density of states of F1-149, smeared by 0.1 eV. The gap on the k-mesh is 4.62 eV. The valence top has most weight on Cl p, and the conduction bottom on Cd s. No bands along a path were calculated for this cell of 60 atoms.

F1-2302, an ordering of polymorph F1, has 60 atoms in the cell that was calculated.
Relaxed:
P1; a 10.583, b 12.884, c 15.046, α 72.5, β 88.7, γ 66.6
Rb 0.448 0.139 0.611
Rb 0.635 0.822 0.924
Rb 0.698 0.519 0.723
Rb 0.876 0.183 0.057
Rb 0.110 0.818 0.938
Rb 0.277 0.489 0.276
Rb 0.384 0.167 0.074
Rb 0.559 0.843 0.397
Rb 0.782 0.479 0.281
Rb 0.955 0.157 0.598
Rb 0.040 0.840 0.404
Rb 0.214 0.535 0.711
Sr 0.003 0.497 0.003
Sr 0.497 0.505 0.992
Sr 0.665 0.165 0.332
Sr 0.165 0.169 0.831
Ca 0.333 0.831 0.169
Ca 0.831 0.833 0.666
Ca 0.495 0.499 0.502
Ca 0.166 0.159 0.338
Cd 0.833 0.831 0.164
Cd 0.665 0.164 0.833
Cd 0.995 0.503 0.496
Cd 0.328 0.836 0.661
Cl 0.370 0.651 0.807
Cl 0.582 0.820 0.707
Cl 0.457 0.104 0.847
Cl 0.869 0.653 0.108
Cl 0.527 0.353 0.682
Cl 0.899 0.641 0.602
Cl 0.802 0.975 0.987
Cl 0.430 0.691 0.561
Cl 0.876 0.222 0.816
Cl 0.755 0.499 0.937
Cl 0.430 0.714 0.044
Cl 0.953 0.699 0.841
Cl 0.042 0.294 0.162
Cl 0.250 0.502 0.061
Cl 0.102 0.780 0.179
Cl 0.545 0.313 0.443
Cl 0.191 0.028 0.021
Cl 0.564 0.294 0.941
Cl 0.467 0.636 0.321
Cl 0.154 0.357 0.894
Cl 0.564 0.880 0.159
Cl 0.400 0.180 0.285
Cl 0.092 0.357 0.396
Cl 0.636 0.363 0.175
Cl 0.708 0.967 0.493
Cl 0.927 0.148 0.389
Cl 0.771 0.455 0.515
Cl 0.220 0.975 0.763
Cl 0.869 0.685 0.345
Cl 0.240 0.961 0.287
Cl 0.130 0.320 0.643
Cl 0.786 0.007 0.227
Cl 0.218 0.551 0.481
Cl 0.077 0.848 0.619
Cl 0.765 0.028 0.725
Cl 0.292 0.019 0.515
Rb has 7 to 9 Cl at 3.20–3.88 Å (uncounted ones from 3.92); Sr has 6 Cl at 2.80–2.86 Å; Ca has 6 Cl at 2.66–2.76 Å; Cd has 6 Cl at 2.56–2.73 Å.
By those neighbours, the Rb polyhedra share corners, edges and faces with one another and form a three-dimensional network; the Sr polyhedra share corners with one another and form chains; the Ca polyhedra share corners with one another and form isolated groups; the Cd polyhedra share corners with one another and form isolated groups. All the bonds between cations and anions together form a three-dimensional network.
Volume 29.74 Å³/atom. Energy +4.0 meV/atom above DFT's lowest, where the learned potential had +3.0 above its own lowest of these.
On the final k-mesh, 3×2×2, the largest force is 0.027 eV/Å.
The gap is 4.78 eV, and the smallest direct one 4.79 eV.
The valence top lies at k = (0.000, 0.500, 0.000) in the calculated cell's axes, and is 90% Cl p and 7% Cd d. Its inverse masses along x, y and z are 0.25, 0.16 and 0.20 per electron mass.
The conduction bottom lies at k = (0.000, 0.000, 0.000) in the calculated cell's axes, and is 61% Cd s, 13% Cl p, 12% Cl s, 4% Ca s and 3% Ca d. Its inverse masses along x, y and z are 1.58, 0.93 and 1.27 per electron mass.
The relaxation and the bands in r²SCAN+rVV10 took 9640 s on 60 CPU cores (Intel(R) Xeon(R) Processor).
In our DFT code, on that code's own k-mesh, r²SCAN without rVV10 gives a gap of 4.81 eV and the hybrid with 36.8% exact exchange 7.68 eV. That share is 1/ε∞, with ε∞ = 2.71 from r²SCAN's linear response for F2-1, since this one's own ε∞ wasn't calculated. Adding the shift gives 7.64 eV.

F1-SQS, a special quasirandom structure of polymorph F1, has 60 atoms in the cell that was calculated.
Relaxed:
P1; a 10.607, b 12.916, c 14.974, α 72.6, β 88.7, γ 66.5
Rb 0.448 0.149 0.598
Rb 0.628 0.804 0.929
Rb 0.688 0.529 0.726
Rb 0.870 0.190 0.059
Rb 0.124 0.800 0.945
Rb 0.296 0.486 0.269
Rb 0.383 0.171 0.075
Rb 0.557 0.836 0.407
Rb 0.771 0.477 0.280
Rb 0.954 0.165 0.592
Rb 0.041 0.839 0.405
Rb 0.219 0.543 0.709
Sr 0.003 0.498 0.995
Sr 0.665 0.168 0.831
Sr 0.168 0.166 0.830
Sr 0.168 0.162 0.337
Ca 0.834 0.829 0.170
Ca 0.334 0.827 0.169
Ca 0.666 0.169 0.330
Ca 0.828 0.837 0.659
Cd 0.499 0.500 0.001
Cd 0.995 0.504 0.498
Cd 0.328 0.830 0.670
Cd 0.494 0.502 0.498
Cl 0.381 0.645 0.823
Cl 0.578 0.824 0.703
Cl 0.456 0.085 0.846
Cl 0.878 0.642 0.110
Cl 0.516 0.366 0.668
Cl 0.902 0.639 0.606
Cl 0.816 0.969 0.990
Cl 0.422 0.686 0.565
Cl 0.879 0.247 0.815
Cl 0.737 0.504 0.950
Cl 0.441 0.685 0.060
Cl 0.940 0.707 0.838
Cl 0.055 0.290 0.148
Cl 0.261 0.500 0.049
Cl 0.111 0.772 0.186
Cl 0.560 0.319 0.435
Cl 0.189 0.021 0.021
Cl 0.551 0.315 0.947
Cl 0.471 0.639 0.327
Cl 0.160 0.357 0.888
Cl 0.559 0.881 0.154
Cl 0.416 0.183 0.287
Cl 0.084 0.374 0.388
Cl 0.622 0.360 0.173
Cl 0.708 0.975 0.483
Cl 0.912 0.157 0.381
Cl 0.764 0.461 0.517
Cl 0.203 0.971 0.766
Cl 0.861 0.689 0.351
Cl 0.246 0.952 0.289
Cl 0.135 0.316 0.639
Cl 0.783 0.018 0.231
Cl 0.223 0.549 0.477
Cl 0.080 0.842 0.621
Cl 0.765 0.037 0.705
Cl 0.290 0.015 0.523
Rb has 7 to 9 Cl at 3.19–3.89 Å (uncounted ones from 3.89); Sr has 6 Cl at 2.80–2.89 Å; Ca has 6 Cl at 2.66–2.77 Å; Cd has 6 Cl at 2.58–2.73 Å.
By those neighbours, the Rb polyhedra share corners, edges and faces with one another and form a three-dimensional network; the Sr polyhedra share corners with one another and form chains; the Ca polyhedra share corners with one another and form chains; the Cd polyhedra share corners with one another and form chains. All the bonds between cations and anions together form a three-dimensional network.
Volume 29.74 Å³/atom. Energy +3.8 meV/atom above DFT's lowest, where the learned potential had +2.9 above its own lowest of these.
On the final k-mesh, 3×2×2, the largest force is 0.007 eV/Å.
The gap is 4.50 eV, and the smallest direct one 4.51 eV.
The valence top lies at k = (0.000, 0.500, 0.000) in the calculated cell's axes, and is 82% Cl p and 16% Cd d. Its inverse masses along x, y and z are 0.76, 0.08 and 0.02 per electron mass.
The conduction bottom lies at k = (0.000, 0.000, 0.000) in the calculated cell's axes, and is 64% Cd s, 14% Cl p and 12% Cl s. Its inverse masses along x, y and z are 1.66, 0.81 and 0.94 per electron mass.
The relaxation and the bands in r²SCAN+rVV10 took 161.57 CPU core-hours.
In our DFT code, on that code's own k-mesh, r²SCAN without rVV10 gives a gap of 4.54 eV and the hybrid with 36.8% exact exchange 7.37 eV. That share is 1/ε∞, with ε∞ = 2.71 from r²SCAN's linear response for F2-1, since this one's own ε∞ wasn't calculated. Adding the shift gives 7.33 eV.

F2-1, one ordering of polymorph F2, has 60 atoms in the cell that was calculated.
Its relaxation, from the learned potential's structure, with the volume in Å³/atom, the pressure in GPa, the largest force in eV/Å and the energy in meV/atom above the last step's:
28.474 +0.42 0.103 +0.60
28.887 +0.05 0.102 +0.65
28.675 +0.03 0.010 0.00
Relaxed:
P-1; a 7.059, b 13.208, c 18.931, α 92.1, β 96.9, γ 100.4
Rb 2i 0.966 0.293 0.958
Rb 2i 0.372 0.374 0.381
Rb 2i 0.792 0.458 0.789
Rb 2i 0.701 0.042 0.705
Rb 2i 0.471 0.794 0.459
Rb 2i 0.868 0.874 0.876
Sr 2i 0.244 0.750 0.746
Sr 2i 0.243 0.250 0.746
Ca 2i 0.418 0.584 0.918
Ca 2i 0.420 0.084 0.917
Cd 2i 0.072 0.415 0.579
Cd 2i 0.922 0.085 0.422
Cl 2i 0.449 0.932 0.823
Cl 2i 0.393 0.240 0.009
Cl 2i 0.250 0.550 0.495
Cl 2i 0.276 0.511 0.039
Cl 2i 0.048 0.563 0.670
Cl 2i 0.412 0.392 0.649
Cl 2i 0.431 0.345 0.204
Cl 2i 0.897 0.326 0.126
Cl 2i 0.889 0.285 0.666
Cl 2i 0.779 0.588 0.156
Cl 2i 0.600 0.219 0.827
Cl 2i 0.072 0.108 0.843
Cl 2i 0.905 0.741 0.508
Cl 2i 0.758 0.054 0.995
Cl 2i 0.781 0.008 0.537
Cl 2i 0.922 0.846 0.694
Cl 2i 0.388 0.831 0.620
Cl 2i 0.265 0.082 0.651
Rb has 8 Cl at 3.20–3.52 Å; Sr has 6 Cl at 2.83–2.90 Å; Ca has 6 Cl at 2.69–2.78 Å; Cd has 6 Cl at 2.61–2.70 Å.
By those neighbours, the Rb polyhedra share edges and faces with one another and form sheets; no two Sr share an anion; the Ca polyhedra share corners and edges with one another and form chains; the Cd polyhedra share corners and edges with one another and form chains. All the bonds between cations and anions together form a three-dimensional network.

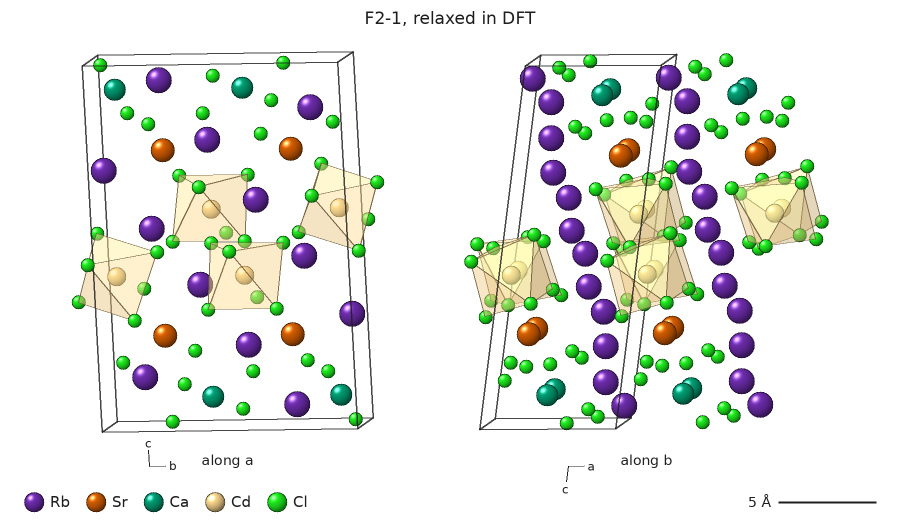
F2-1, relaxed in DFT, seen along a (left) and along b (right), with its conventional cell outlined. Polyhedra are drawn round Cd, and the bonds of Rb, Sr and Ca are left out.

Volume 28.67 Å³/atom. Energy 0.0 meV/atom above DFT's lowest, where the learned potential had +0.2 above its own lowest of these.
On the final k-mesh, 4×2×2, the largest force is 0.013 eV/Å.
The gap is 4.71 eV, and direct.
The valence top lies at k = (0.000, 0.000, 0.000) in the calculated cell's axes, and is 83% Cl p and 15% Cd d. Its inverse masses along x, y and z are -0.38, 0.07 and 0.13 per electron mass.
The conduction bottom lies at k = (0.000, 0.000, 0.000) in the calculated cell's axes, and is 61% Cd s, 15% Cl s, 14% Cl p and 6% Rb s. Its inverse masses along x, y and z are 1.38, 1.55 and 0.42 per electron mass.
The relaxation and the bands in r²SCAN+rVV10 took 76.02 CPU core-hours.
In our DFT code, on that code's own k-mesh, r²SCAN without rVV10 gives a gap of 4.76 eV and the hybrid with 36.8% exact exchange 7.56 eV. That share is 1/ε∞, with ε∞ = 2.71 from r²SCAN's linear response for this state. Adding the shift gives 7.51 eV.
The density of states per eV and atom, smeared by 0.1 eV, against the energy in eV from the valence top. An orbital's share counts only what lies in the atoms' spheres. Energies with no states are left out. Columns: total, Cl p, Rb p, Cd s, Cd d.
-8.0: 0.26 0.00 0.24 0.00 0.00
-6.6: 0.01 0.00 0.00 0.00 0.01
-6.4: 0.28 0.01 0.00 0.00 0.24
-6.2: 0.98 0.01 0.00 0.00 0.89
-6.0: 1.89 0.01 0.00 0.00 1.77
-5.8: 0.19 0.00 0.00 0.00 0.18
-3.4: 0.02 0.00 0.00 0.00 0.00
-3.2: 0.18 0.04 0.00 0.03 0.00
-3.0: 0.14 0.04 0.00 0.02 0.00
-2.8: 0.20 0.05 0.00 0.03 0.00
-2.6: 0.13 0.03 0.00 0.02 0.00
-2.2: 0.07 0.02 0.00 0.00 0.00
-2.0: 0.69 0.22 0.00 0.00 0.00
-1.8: 0.87 0.28 0.01 0.00 0.00
-1.6: 1.08 0.36 0.01 0.00 0.01
-1.4: 1.66 0.57 0.01 0.00 0.01
-1.2: 1.79 0.63 0.02 0.00 0.01
-1.0: 1.84 0.68 0.02 0.00 0.01
-0.8: 1.85 0.70 0.02 0.00 0.01
-0.6: 2.05 0.80 0.02 0.00 0.01
-0.4: 2.14 0.87 0.01 0.00 0.01
-0.2: 2.30 0.95 0.01 0.00 0.04
0.0: 0.96 0.39 0.00 0.00 0.04
0.2: 0.04 0.02 0.00 0.00 0.00
4.6: 0.01 0.00 0.00 0.00 0.00
4.8: 0.03 0.00 0.00 0.01 0.00
5.0: 0.11 0.01 0.00 0.04 0.00
5.2: 0.14 0.02 0.00 0.06 0.00
5.4: 0.05 0.01 0.00 0.02 0.00
5.6: 0.05 0.01 0.00 0.02 0.00
5.8: 0.24 0.03 0.00 0.09 0.00
6.0: 0.06 0.01 0.00 0.02 0.00

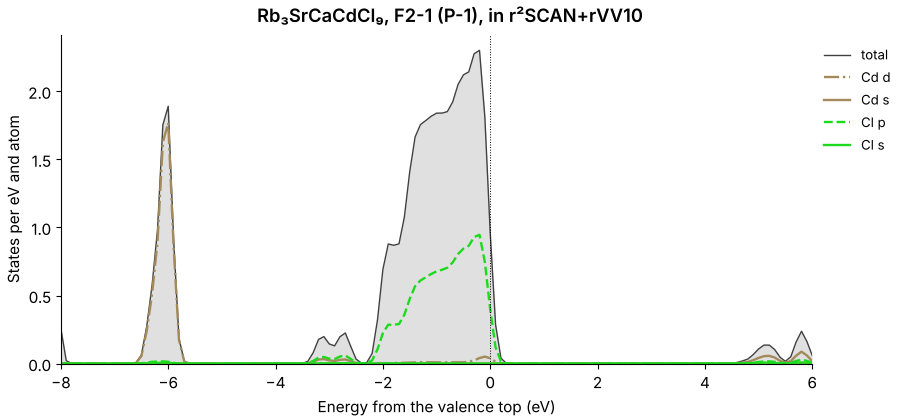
Density of states of F2-1, smeared by 0.1 eV. The gap on the k-mesh is 4.71 eV. The valence top has most weight on Cl p, and the conduction bottom on Cd s. No bands along a path were calculated for this cell of 60 atoms.

F2-1021, an ordering of polymorph F2, has 60 atoms in the cell that was calculated.
Its relaxation, from the learned potential's structure, with the volume in Å³/atom, the pressure in GPa, the largest force in eV/Å and the energy in meV/atom above the last step's:
28.474 +0.53 1.298 +23.71
28.958 +0.10 1.294 +24.34
28.472 +0.36 0.539 +4.44
28.595 +0.18 0.092 +0.27
28.701 +0.03 0.245 +0.51
28.702 0.00 0.060 +0.02
28.669 +0.07 0.047 +0.01
28.671 +0.06 0.020 0.00
Relaxed:
P1; a 7.073, b 13.196, c 18.910, α 92.3, β 97.1, γ 100.2
Rb 0.961 0.287 0.956
Rb 0.369 0.375 0.378
Rb 0.629 0.623 0.622
Rb 0.043 0.710 0.043
Rb 0.795 0.460 0.787
Rb 0.701 0.040 0.711
Rb 0.462 0.789 0.457
Rb 0.864 0.878 0.872
Rb 0.133 0.126 0.126
Rb 0.536 0.212 0.541
Rb 0.304 0.961 0.293
Rb 0.207 0.539 0.214
Sr 0.410 0.584 0.913
Sr 0.590 0.411 0.085
Sr 0.585 0.923 0.085
Sr 0.083 0.913 0.581
Ca 0.250 0.248 0.749
Ca 0.759 0.749 0.254
Ca 0.081 0.420 0.583
Ca 0.913 0.087 0.416
Cd 0.408 0.080 0.912
Cd 0.246 0.752 0.749
Cd 0.755 0.254 0.256
Cd 0.914 0.578 0.416
Cl 0.426 0.925 0.823
Cl 0.386 0.229 0.004
Cl 0.248 0.554 0.491
Cl 0.262 0.507 0.041
Cl 0.740 0.489 0.958
Cl 0.743 0.449 0.505
Cl 0.625 0.762 0.990
Cl 0.065 0.579 0.676
Cl 0.422 0.388 0.660
Cl 0.449 0.339 0.213
Cl 0.911 0.318 0.139
Cl 0.908 0.280 0.671
Cl 0.790 0.599 0.159
Cl 0.209 0.399 0.840
Cl 0.586 0.216 0.828
Cl 0.091 0.682 0.864
Cl 0.550 0.665 0.787
Cl 0.080 0.110 0.838
Cl 0.936 0.426 0.327
Cl 0.885 0.729 0.504
Cl 0.747 0.059 0.984
Cl 0.760 0.012 0.535
Cl 0.229 0.996 0.456
Cl 0.230 0.951 0.001
Cl 0.103 0.261 0.492
Cl 0.565 0.087 0.183
Cl 0.940 0.887 0.166
Cl 0.942 0.836 0.708
Cl 0.406 0.820 0.634
Cl 0.413 0.776 0.179
Cl 0.286 0.098 0.656
Cl 0.730 0.907 0.345
Cl 0.094 0.714 0.332
Cl 0.607 0.181 0.371
Cl 0.054 0.162 0.296
Cl 0.585 0.609 0.342
Rb has 8 Cl at 3.20–3.54 Å; Sr has 6 Cl at 2.81–2.90 Å; Ca has 6 Cl at 2.67–2.78 Å; Cd has 6 Cl at 2.60–2.70 Å.
By those neighbours, the Rb polyhedra share edges and faces with one another and form sheets; the Sr polyhedra share corners and edges with one another and form isolated groups; the Ca polyhedra share corners and edges with one another and form isolated groups; the Cd polyhedra share corners with one another and form isolated groups. All the bonds between cations and anions together form a three-dimensional network.

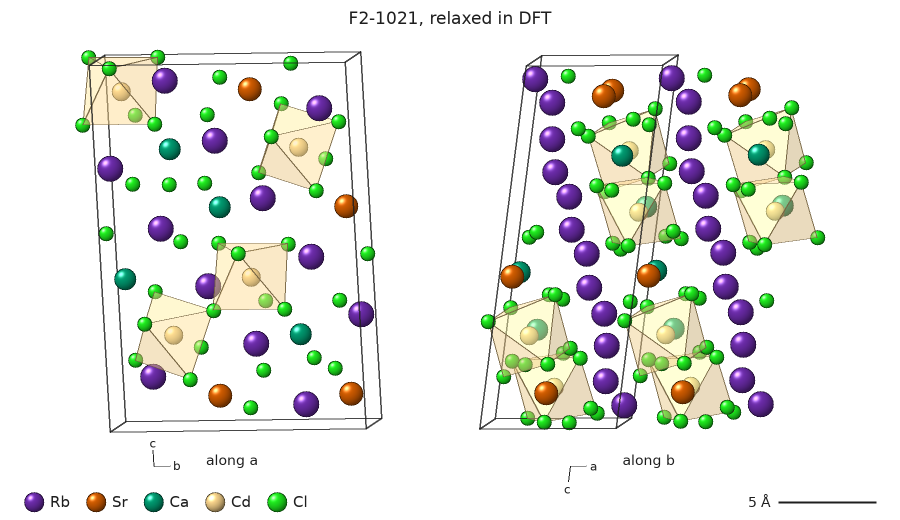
F2-1021, relaxed in DFT, seen along a (left) and along b (right), with its conventional cell outlined. Polyhedra are drawn round Cd, and the bonds of Rb, Sr and Ca are left out.

Volume 28.67 Å³/atom. Energy +1.5 meV/atom above DFT's lowest, where the learned potential had +1.7 above its own lowest of these.
On the final k-mesh, 4×2×2, the largest force is 0.020 eV/Å.
The gap is 4.80 eV, and direct.
The valence top lies at k = (0.000, 0.000, 0.000) in the calculated cell's axes, and is 88% Cl p and 11% Cd d. Its inverse masses along x, y and z are 0.16, 0.04 and 0.08 per electron mass.
The conduction bottom lies at k = (0.000, 0.000, 0.000) in the calculated cell's axes, and is 60% Cd s, 13% Cl s, 13% Cl p and 6% Rb s. Its inverse masses along x, y and z are 1.18, 1.29 and 1.42 per electron mass.
The relaxation and the bands in r²SCAN+rVV10 took 13431 s on 60 CPU cores (Intel(R) Xeon(R) Processor).
In our DFT code, on that code's own k-mesh, r²SCAN without rVV10 gives a gap of 4.85 eV and the hybrid with 36.8% exact exchange 7.66 eV. That share is 1/ε∞, with ε∞ = 2.71 from r²SCAN's linear response for F2-1, since this one's own ε∞ wasn't calculated. Adding the shift gives 7.61 eV.
The density of states per eV and atom, smeared by 0.1 eV, against the energy in eV from the valence top. An orbital's share counts only what lies in the atoms' spheres. Energies with no states are left out. Columns: total, Cl p, Sr d, Cd s, Cd d, Rb p, Rb d, Ca d.
-8.0: 0.58 0.00 0.00 0.00 0.00 0.54 0.00 0.00
-7.8: 0.01 0.00 0.00 0.00 0.00 0.01 0.00 0.00
-6.4: 0.19 0.01 0.00 0.00 0.17 0.00 0.00 0.00
-6.2: 1.00 0.02 0.00 0.00 0.91 0.00 0.00 0.00
-6.0: 1.99 0.01 0.00 0.00 1.87 0.00 0.00 0.00
-5.8: 0.16 0.00 0.00 0.00 0.15 0.00 0.00 0.00
-3.2: 0.17 0.04 0.00 0.03 0.00 0.00 0.00 0.00
-3.0: 0.16 0.04 0.00 0.03 0.00 0.00 0.00 0.00
-2.8: 0.23 0.06 0.00 0.03 0.00 0.00 0.00 0.00
-2.6: 0.09 0.02 0.00 0.01 0.00 0.00 0.00 0.00
-2.2: 0.04 0.01 0.00 0.00 0.00 0.00 0.00 0.00
-2.0: 0.54 0.18 0.00 0.00 0.00 0.00 0.00 0.00
-1.8: 1.06 0.35 0.00 0.00 0.00 0.01 0.00 0.00
-1.6: 1.15 0.38 0.01 0.00 0.01 0.01 0.00 0.00
-1.4: 1.42 0.48 0.01 0.00 0.01 0.01 0.00 0.01
-1.2: 1.70 0.60 0.02 0.00 0.01 0.02 0.00 0.01
-1.0: 1.84 0.68 0.02 0.00 0.01 0.02 0.00 0.01
-0.8: 1.98 0.75 0.01 0.00 0.01 0.02 0.01 0.01
-0.6: 2.04 0.80 0.01 0.00 0.01 0.02 0.01 0.01
-0.4: 2.11 0.85 0.00 0.00 0.01 0.01 0.01 0.00
-0.2: 2.33 0.96 0.00 0.00 0.04 0.01 0.01 0.00
0.0: 1.08 0.44 0.00 0.00 0.04 0.00 0.00 0.00
0.2: 0.04 0.02 0.00 0.00 0.00 0.00 0.00 0.00
4.8: 0.03 0.00 0.00 0.01 0.00 0.00 0.00 0.00
5.0: 0.16 0.02 0.00 0.06 0.00 0.00 0.00 0.00
5.2: 0.14 0.02 0.00 0.06 0.00 0.00 0.00 0.00
5.4: 0.01 0.00 0.00 0.01 0.00 0.00 0.00 0.00
5.6: 0.12 0.01 0.00 0.04 0.00 0.00 0.00 0.00
5.8: 0.19 0.02 0.00 0.07 0.00 0.00 0.00 0.01
6.0: 0.02 0.00 0.00 0.01 0.00 0.00 0.00 0.00
6.2: 0.01 0.00 0.00 0.00 0.00 0.00 0.00 0.00
6.4: 0.11 0.00 0.01 0.00 0.00 0.00 0.00 0.02
6.6: 0.27 0.01 0.03 0.01 0.00 0.00 0.01 0.06
6.8: 0.49 0.01 0.04 0.01 0.00 0.00 0.01 0.15
7.0: 0.70 0.02 0.07 0.00 0.00 0.00 0.01 0.21
7.2: 0.69 0.02 0.08 0.00 0.00 0.00 0.01 0.19
7.4: 0.83 0.03 0.11 0.00 0.00 0.00 0.02 0.21
7.6: 0.91 0.03 0.16 0.00 0.00 0.00 0.02 0.15
7.8: 0.80 0.03 0.12 0.00 0.00 0.01 0.03 0.09
8.0: 0.82 0.03 0.07 0.00 0.00 0.01 0.05 0.08
8.2: 0.88 0.03 0.05 0.00 0.00 0.01 0.06 0.12
8.4: 0.96 0.03 0.04 0.00 0.00 0.01 0.07 0.17
8.6: 0.99 0.04 0.05 0.00 0.00 0.01 0.08 0.19
8.8: 0.87 0.03 0.05 0.00 0.00 0.01 0.08 0.13
9.0: 0.80 0.03 0.05 0.00 0.00 0.01 0.09 0.08

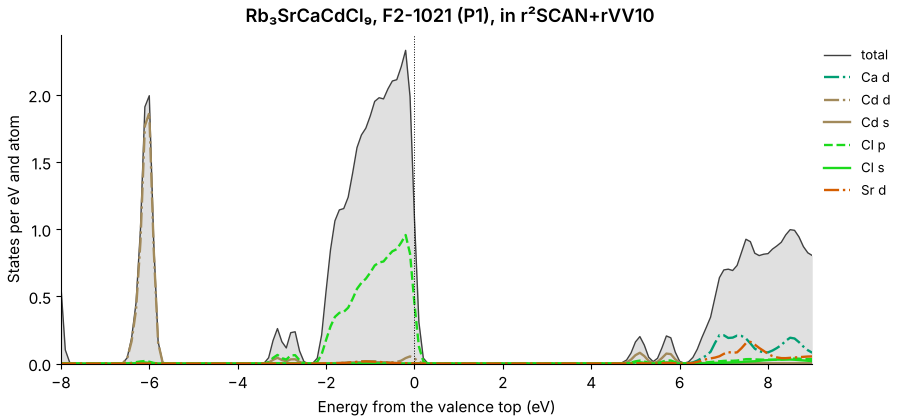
Density of states of F2-1021, smeared by 0.1 eV. The gap on the k-mesh is 4.80 eV. The valence top has most weight on Cl p, and the conduction bottom on Cd s. No bands along a path were calculated for this cell of 60 atoms.

F2-1250, an ordering of polymorph F2, has 60 atoms in the cell that was calculated.
Its relaxation, from the learned potential's structure, with the volume in Å³/atom, the pressure in GPa, the largest force in eV/Å and the energy in meV/atom above the last step's:
28.474 +0.60 1.324 +29.04
28.965 +0.15 1.317 +29.72
28.444 +0.43 0.652 +7.20
28.584 +0.23 0.122 +0.31
28.706 +0.03 0.088 +0.10
28.715 +0.01 0.030 0.00
Relaxed:
P1; a 7.086, b 13.197, c 18.918, α 92.2, β 97.3, γ 100.4
Rb 0.964 0.293 0.962
Rb 0.364 0.374 0.373
Rb 0.631 0.631 0.623
Rb 0.036 0.712 0.043
Rb 0.797 0.464 0.792
Rb 0.702 0.036 0.705
Rb 0.464 0.792 0.456
Rb 0.866 0.869 0.876
Rb 0.135 0.122 0.130
Rb 0.534 0.206 0.538
Rb 0.301 0.961 0.289
Rb 0.204 0.541 0.213
Sr 0.421 0.074 0.919
Sr 0.588 0.418 0.086
Sr 0.249 0.250 0.749
Sr 0.076 0.423 0.578
Ca 0.412 0.591 0.917
Ca 0.752 0.753 0.252
Ca 0.915 0.081 0.415
Ca 0.083 0.910 0.580
Cd 0.591 0.917 0.089
Cd 0.248 0.750 0.748
Cd 0.754 0.248 0.252
Cd 0.910 0.584 0.411
Cl 0.442 0.916 0.816
Cl 0.379 0.236 0.013
Cl 0.248 0.561 0.481
Cl 0.263 0.516 0.038
Cl 0.725 0.498 0.958
Cl 0.723 0.456 0.498
Cl 0.604 0.765 0.995
Cl 0.058 0.583 0.681
Cl 0.437 0.394 0.657
Cl 0.449 0.333 0.212
Cl 0.910 0.320 0.138
Cl 0.889 0.279 0.670
Cl 0.792 0.602 0.160
Cl 0.220 0.412 0.849
Cl 0.608 0.221 0.828
Cl 0.108 0.683 0.868
Cl 0.549 0.658 0.794
Cl 0.060 0.105 0.841
Cl 0.928 0.425 0.324
Cl 0.893 0.735 0.504
Cl 0.775 0.044 0.002
Cl 0.775 0.006 0.536
Cl 0.224 0.988 0.459
Cl 0.254 0.939 0.019
Cl 0.109 0.255 0.487
Cl 0.576 0.075 0.177
Cl 0.921 0.889 0.162
Cl 0.948 0.842 0.704
Cl 0.389 0.818 0.629
Cl 0.413 0.783 0.174
Cl 0.278 0.087 0.651
Cl 0.722 0.907 0.343
Cl 0.090 0.719 0.328
Cl 0.608 0.176 0.368
Cl 0.054 0.160 0.296
Cl 0.581 0.613 0.339
Rb has 8 Cl at 3.20–3.56 Å; Sr has 6 Cl at 2.80–2.90 Å; Ca has 6 Cl at 2.67–2.78 Å; Cd has 6 Cl at 2.57–2.71 Å.
By those neighbours, the Rb polyhedra share edges and faces with one another and form sheets; the Sr polyhedra share corners and edges with one another and form isolated groups; the Ca polyhedra share corners and edges with one another and form isolated groups; the Cd polyhedra share corners with one another and form isolated groups. All the bonds between cations and anions together form a three-dimensional network.

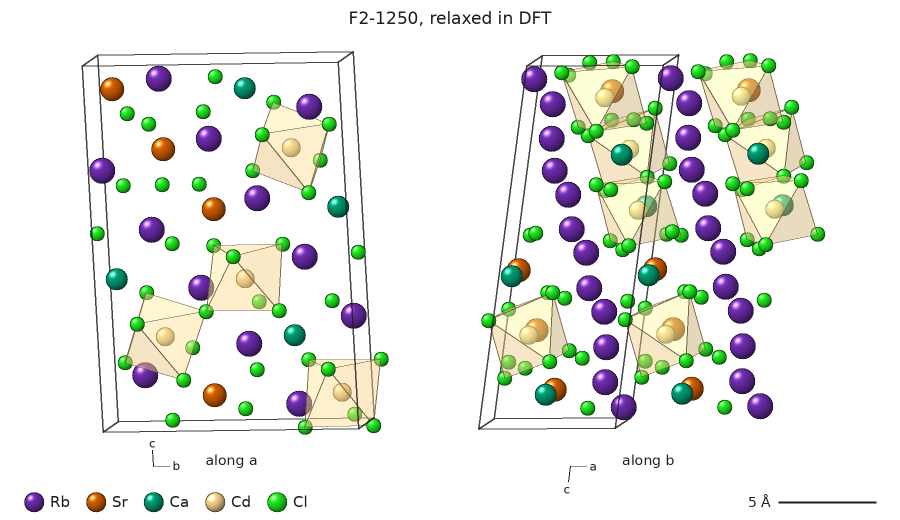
F2-1250, relaxed in DFT, seen along a (left) and along b (right), with its conventional cell outlined. Polyhedra are drawn round Cd, and the bonds of Rb, Sr and Ca are left out.

Volume 28.71 Å³/atom. Energy +2.0 meV/atom above DFT's lowest, where the learned potential had +2.2 above its own lowest of these.
On the final k-mesh, 4×2×2, the largest force is 0.029 eV/Å.
The gap is 4.67 eV, and the smallest direct one 4.68 eV.
The valence top lies at k = (0.250, 0.500, 0.000) in the calculated cell's axes, and is 81% Cl p and 17% Cd d. Its inverse masses along x, y and z are 0.07, 0.14 and -0.01 per electron mass.
The conduction bottom lies at k = (0.000, 0.000, 0.000) in the calculated cell's axes, and is 63% Cd s, 14% Cl p, 12% Cl s and 5% Rb s. Its inverse masses along x, y and z are 1.10, 1.54 and 0.77 per electron mass.
The relaxation and the bands in r²SCAN+rVV10 took 12395 s on 60 CPU cores (Intel(R) Xeon(R) Processor).
In our DFT code, on that code's own k-mesh, r²SCAN without rVV10 gives a gap of 4.72 eV and the hybrid with 36.8% exact exchange 7.52 eV. That share is 1/ε∞, with ε∞ = 2.71 from r²SCAN's linear response for F2-1, since this one's own ε∞ wasn't calculated. Adding the shift gives 7.47 eV.
The density of states per eV and atom, smeared by 0.1 eV, against the energy in eV from the valence top. An orbital's share counts only what lies in the atoms' spheres. Energies with no states are left out. Columns: total, Cl p, Ca d, Sr d, Cd s, Cd d, Rb p, Rb d.
-8.0: 0.47 0.00 0.00 0.00 0.00 0.00 0.43 0.00
-6.6: 0.01 0.00 0.00 0.00 0.00 0.01 0.00 0.00
-6.4: 0.22 0.01 0.00 0.00 0.00 0.20 0.00 0.00
-6.2: 1.39 0.02 0.00 0.00 0.00 1.27 0.00 0.00
-6.0: 1.64 0.01 0.00 0.00 0.00 1.54 0.00 0.00
-5.8: 0.08 0.00 0.00 0.00 0.00 0.07 0.00 0.00
-3.4: 0.01 0.00 0.00 0.00 0.00 0.00 0.00 0.00
-3.2: 0.14 0.03 0.00 0.00 0.02 0.00 0.00 0.00
-3.0: 0.29 0.07 0.00 0.00 0.04 0.00 0.00 0.00
-2.8: 0.11 0.03 0.00 0.00 0.02 0.00 0.00 0.00
-2.6: 0.12 0.03 0.00 0.00 0.02 0.00 0.00 0.00
-2.4: 0.01 0.00 0.00 0.00 0.00 0.00 0.00 0.00
-2.2: 0.06 0.02 0.00 0.00 0.00 0.00 0.00 0.00
-2.0: 0.59 0.19 0.00 0.00 0.00 0.00 0.00 0.00
-1.8: 1.11 0.36 0.00 0.00 0.00 0.00 0.01 0.00
-1.6: 1.17 0.39 0.00 0.01 0.00 0.01 0.01 0.00
-1.4: 1.43 0.49 0.01 0.01 0.00 0.01 0.01 0.00
-1.2: 1.73 0.61 0.01 0.02 0.00 0.01 0.02 0.00
-1.0: 1.91 0.70 0.01 0.02 0.00 0.01 0.02 0.01
-0.8: 1.98 0.76 0.01 0.01 0.00 0.01 0.02 0.01
-0.6: 2.02 0.79 0.01 0.01 0.00 0.01 0.01 0.01
-0.4: 2.17 0.88 0.00 0.00 0.00 0.02 0.01 0.01
-0.2: 2.24 0.92 0.00 0.00 0.00 0.04 0.01 0.01
0.0: 0.89 0.37 0.00 0.00 0.00 0.03 0.00 0.00
0.2: 0.03 0.01 0.00 0.00 0.00 0.00 0.00 0.00
4.6: 0.01 0.00 0.00 0.00 0.00 0.00 0.00 0.00
4.8: 0.06 0.01 0.00 0.00 0.03 0.00 0.00 0.00
5.0: 0.10 0.01 0.00 0.00 0.04 0.00 0.00 0.00
5.2: 0.12 0.01 0.00 0.00 0.05 0.00 0.00 0.00
5.4: 0.18 0.02 0.00 0.00 0.07 0.00 0.00 0.00
5.6: 0.04 0.00 0.00 0.00 0.02 0.00 0.00 0.00
5.8: 0.12 0.01 0.00 0.00 0.04 0.00 0.00 0.00
6.0: 0.04 0.00 0.00 0.00 0.01 0.00 0.00 0.00
6.2: 0.03 0.00 0.00 0.01 0.00 0.00 0.00 0.00
6.4: 0.13 0.00 0.02 0.02 0.00 0.00 0.00 0.01
6.6: 0.23 0.01 0.05 0.03 0.00 0.00 0.00 0.01
6.8: 0.46 0.01 0.14 0.04 0.00 0.00 0.00 0.01
7.0: 0.84 0.02 0.25 0.09 0.00 0.00 0.00 0.02
7.2: 0.78 0.02 0.22 0.09 0.00 0.00 0.00 0.01
7.4: 0.85 0.03 0.21 0.12 0.00 0.00 0.00 0.02
7.6: 0.72 0.03 0.11 0.12 0.00 0.00 0.00 0.02
7.8: 0.77 0.03 0.08 0.10 0.00 0.00 0.01 0.03
8.0: 0.88 0.03 0.08 0.08 0.00 0.00 0.01 0.05
8.2: 0.91 0.03 0.12 0.06 0.00 0.00 0.01 0.07
8.4: 0.97 0.03 0.18 0.05 0.00 0.00 0.01 0.07
8.6: 0.99 0.04 0.19 0.05 0.00 0.00 0.01 0.08
8.8: 0.88 0.03 0.13 0.05 0.00 0.00 0.01 0.08

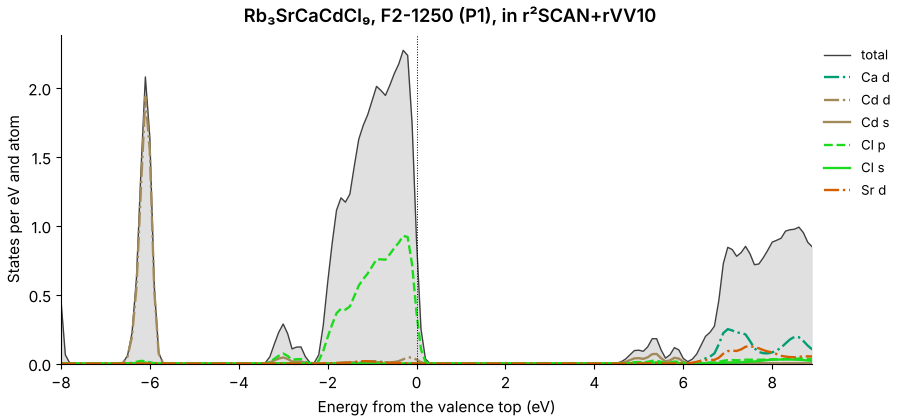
Density of states of F2-1250, smeared by 0.1 eV. The gap on the k-mesh is 4.67 eV. The valence top has most weight on Cl p, and the conduction bottom on Cd s. No bands along a path were calculated for this cell of 60 atoms.
